# Raman spectra of a single crystal: Mn3VSb3O13, polymorph F3

The nominal charges in Mn3VSb3O13 are Mn +2, V +5, Sb +5 and O -2.

The state of this polymorph that was run is F3-1.

The modes are from r²SCAN+rVV10 with a Hubbard U of 4.57 eV on Mn and 5.28 eV on V, and the response to a field from HSE06, in our DFT code. The log of the vibrations tells of the spins and the U.

A single crystal shows a mode's Raman tensor entry by entry. With the laser polarised along i and the analyser along j, a line's area goes as the square of the entry ij, summed over a degenerate mode's partners, times (ν₀ − ν)⁴ (n + 1)/ν, as in a powder. The tensors are those calculated for the Raman spectrum, in the Cartesian axes of the relaxed cell, and are printed in its log.

The largest area is that of the mode at 871 cm⁻¹ (A) in the geometry yy, where the squared entry is 16.6755 Å⁴/amu. With that as 100, at 532 nm and 300 K, the areas are:

| cm⁻¹ | Symmetry | xx | yy | zz | yz | xz | xy |
| --- | --- | --- | --- | --- | --- | --- | --- |
| 93.6 | A | 3.3 | 7.3 | 11.7 | 1.8 | 4.9 | 0.3 |
| 112.7 | A | 0.6 | 0.9 | 0.2 | 0.2 | 2.0 | 3.3 |
| 120.2 | A | 0.0 | 1.8 | 3.9 | 0.7 | 1.7 | 5.7 |
| 140.0 | A | 6.5 | 3.8 | 5.2 | 0.0 | 0.0 | 2.8 |
| 151.3 | A | 0.3 | 0.5 | 1.7 | 0.3 | 8.4 | 0.1 |
| 157.0 | A | 0.8 | 0.2 | 5.2 | 3.5 | 1.3 | 0.4 |
| 166.9 | A | 0.2 | 0.1 | 0.3 | 0.6 | 0.9 | 0.0 |
| 183.3 | A | 1.8 | 0.6 | 3.6 | 0.0 | 3.1 | 0.0 |
| 187.7 | A | 1.2 | 0.1 | 3.5 | 0.1 | 1.7 | 0.2 |
| 196.3 | A | 3.6 | 0.1 | 1.3 | 0.0 | 1.6 | 0.0 |
| 203.1 | A | 0.4 | 0.0 | 0.3 | 1.8 | 1.9 | 0.4 |
| 209.8 | A | 0.4 | 1.0 | 0.0 | 0.5 | 14.1 | 1.9 |
| 216.5 | A | 0.7 | 1.0 | 2.7 | 0.7 | 0.5 | 0.2 |
| 227.2 | A | 0.0 | 0.9 | 1.9 | 0.0 | 0.0 | 3.8 |
| 228.0 | A | 3.2 | 0.3 | 3.8 | 0.1 | 6.8 | 2.4 |
| 238.6 | A | 1.7 | 7.6 | 11.5 | 0.0 | 7.9 | 0.5 |
| 268.4 | A | 2.1 | 1.7 | 2.1 | 0.3 | 0.0 | 0.3 |
| 273.7 | A | 10.8 | 16.1 | 4.8 | 0.1 | 1.5 | 3.4 |
| 281.2 | A | 5.6 | 18.9 | 1.0 | 1.8 | 1.5 | 2.3 |
| 287.5 | A | 11.4 | 0.5 | 0.0 | 0.0 | 1.6 | 0.3 |
| 290.3 | A | 4.3 | 11.7 | 0.8 | 0.1 | 0.6 | 0.0 |
| 299.3 | A | 0.9 | 2.1 | 9.5 | 1.5 | 0.6 | 1.0 |
| 300.1 | A | 13.9 | 5.1 | 4.3 | 0.2 | 1.8 | 0.2 |
| 320.8 | A | 0.2 | 2.1 | 0.0 | 2.8 | 6.4 | 2.4 |
| 323.5 | A | 1.6 | 3.0 | 0.6 | 12.7 | 0.1 | 1.8 |
| 327.4 | A | 1.2 | 0.1 | 1.5 | 0.1 | 3.3 | 1.6 |
| 340.9 | A | 6.4 | 10.0 | 15.5 | 0.0 | 0.0 | 0.3 |
| 356.1 | A | 2.4 | 0.2 | 0.3 | 0.2 | 2.7 | 1.6 |
| 363.0 | A | 15.6 | 9.2 | 2.7 | 0.2 | 0.0 | 0.1 |
| 385.3 | A | 11.0 | 0.9 | 2.3 | 0.0 | 25.6 | 0.6 |
| 392.0 | A | 3.0 | 9.8 | 6.8 | 1.3 | 2.3 | 6.9 |
| 406.8 | A | 0.6 | 4.7 | 9.7 | 0.8 | 1.4 | 1.0 |
| 410.2 | A | 1.6 | 0.2 | 0.9 | 0.0 | 11.1 | 0.4 |
| 438.7 | A | 6.6 | 14.4 | 12.8 | 0.4 | 4.0 | 12.8 |
| 443.3 | A | 0.0 | 0.4 | 0.0 | 1.0 | 4.1 | 0.0 |
| 455.1 | A | 14.7 | 3.6 | 17.1 | 6.7 | 1.5 | 0.3 |
| 473.1 | A | 1.6 | 19.6 | 8.9 | 0.7 | 0.6 | 0.3 |
| 487.8 | A | 1.4 | 5.7 | 0.1 | 4.6 | 0.9 | 0.7 |
| 506.7 | A | 5.1 | 6.0 | 0.0 | 0.5 | 0.7 | 2.3 |
| 520.0 | A | 23.0 | 19.1 | 23.3 | 0.3 | 1.3 | 1.9 |
| 525.2 | A | 0.0 | 5.8 | 0.1 | 0.7 | 0.2 | 0.0 |
| 532.9 | A | 5.8 | 1.0 | 0.1 | 3.5 | 0.1 | 0.1 |
| 536.9 | A | 5.5 | 9.0 | 6.8 | 5.7 | 2.1 | 0.1 |
| 546.1 | A | 44.4 | 48.7 | 28.9 | 1.1 | 0.6 | 0.7 |
| 572.7 | A | 2.8 | 1.3 | 21.0 | 5.3 | 0.1 | 2.8 |
| 579.6 | A | 33.2 | 35.7 | 38.7 | 0.0 | 15.9 | 6.0 |
| 602.8 | A | 14.0 | 5.8 | 7.1 | 0.3 | 0.1 | 0.7 |
| 619.9 | A | 23.6 | 6.7 | 0.7 | 0.0 | 3.3 | 0.5 |
| 632.3 | A | 0.4 | 8.2 | 3.8 | 0.9 | 0.7 | 0.0 |
| 647.8 | A | 3.7 | 3.0 | 17.3 | 0.0 | 0.0 | 0.1 |
| 672.1 | A | 0.9 | 14.1 | 15.9 | 1.4 | 0.0 | 0.2 |
| 689.5 | A | 84.8 | 56.9 | 86.1 | 0.5 | 1.9 | 9.1 |
| 705.1 | A | 9.8 | 1.9 | 0.2 | 0.1 | 2.4 | 1.2 |
| 716.7 | A | 13.3 | 20.6 | 16.6 | 0.3 | 0.7 | 8.5 |
| 748.5 | A | 25.3 | 47.6 | 5.4 | 2.2 | 11.2 | 5.9 |
| 774.7 | A | 29.6 | 2.7 | 15.3 | 1.2 | 6.7 | 1.7 |
| 871.4 | A | 57.7 | 100.0 | 44.7 | 0.6 | 21.2 | 2.3 |

The polar modes' values are for transverse waves, and a geometry that makes a longitudinal or an oblique wave would shift them.

The Raman tensors are static ones, which hold for a laser well below the crystal's electronic transitions. On its k-mesh, r²SCAN+rVV10+U gives a gap of 1.54 eV and a smallest direct gap of 1.56 eV. The HSE06 run for the field gives a gap of 2.35 eV on its own mesh. The laser's 2.33 eV lies within the range of these gaps, so the light may be absorbed, and the scattering may be resonant or nearly so.

These gaps are only a guide to where absorption starts, since semilocal functionals tend to make gaps too small, a k-mesh can miss the band edges, and excitons are left out. The modes' frequencies and symmetries don't depend on the laser, but the strengths are those of scattering far from resonance, and a spectrum measured with this laser may have different ones.

A band gap doesn't give the energies of any transitions within the d shell of Mn and the d shell of V, which can lie below it. One near the laser's energy could change the lines' strengths.

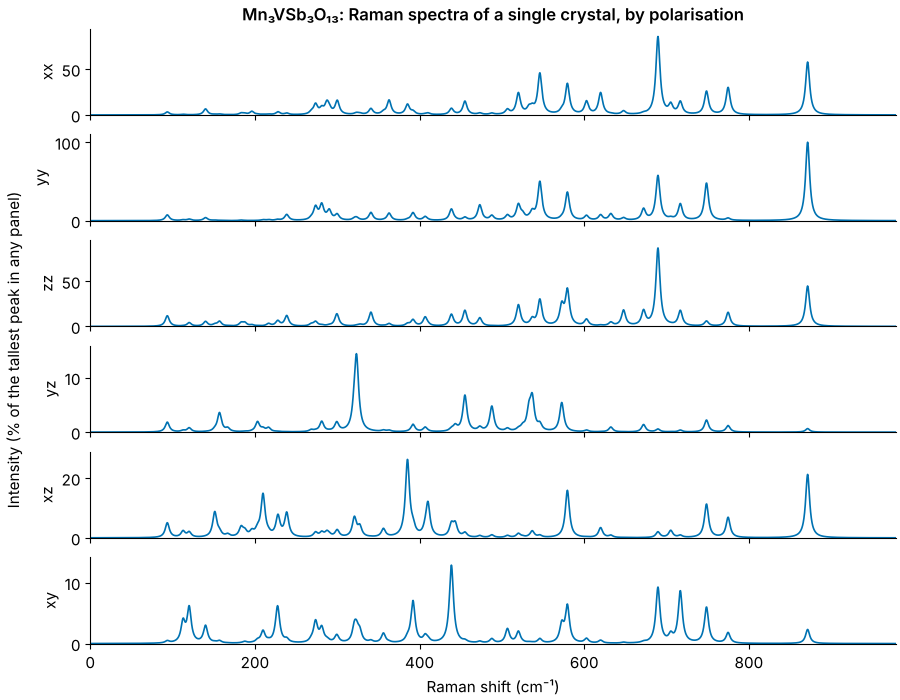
The Raman spectra of a single crystal of polymorph F3 of Mn3VSb3O13 at 532 nm and 300 K, with resonance left out. Each panel's two letters are the Cartesian axes along which the incoming and the scattered light are polarised, and each has its own scale. Lines are drawn 6 cm⁻¹ wide.
